# The orderings of Sn5PbCO4 on framework F1

The nominal charges in Sn5PbCO4 are Sn +2, Pb +2, C -4 and O -2. This lists ways in which its elements can be arranged on one framework, each relaxed, atoms and cell together. These energies come from a learned interatomic potential, not from DFT, and are for static structures at zero pressure.

Framework F1 was taken from state S1. In its cell of 44 atoms, Sn and Pb share sites, which gives 10626 arrangements. With the shared sites taken as alike it has space group P1, and 1 symmetry operations map the cell on itself. 2137 distinct ones were relaxed. A lattice cluster expansion proposed most of them, by importance sampling, but every energy is the potential's own.

The mean cell, in Å and degrees: a 7.548, b 8.619, c 14.795, α 81.8, β 76.7, γ 89.0
Its other atoms, in fractional coordinates:
C 0.398 0.250 0.054
C 0.298 0.775 0.944
C 0.780 0.828 0.997
C 0.928 0.329 0.001
O 0.212 0.890 0.978
O 0.469 0.384 0.020
O 0.405 0.690 0.986
O 0.752 0.746 0.081
O 0.283 0.745 0.864
O 0.301 0.176 0.012
O 0.098 0.674 0.141
O 0.614 0.240 0.858
O 0.990 0.474 0.001
O 0.723 0.975 0.998
O 0.850 0.249 0.074
O 0.416 0.187 0.135
O 0.960 0.288 0.918
O 0.849 0.780 0.923
O 0.381 0.860 0.146
O 0.328 0.429 0.846
The shared sites:
1 0.209 0.928 0.658
2 0.087 0.745 0.356
3 0.345 0.183 0.857
4 0.843 0.106 0.853
5 0.876 0.539 0.145
6 0.371 0.617 0.140
7 0.156 0.369 0.646
8 0.754 0.929 0.442
9 0.956 0.141 0.556
10 0.665 0.878 0.659
11 0.309 0.969 0.439
12 0.052 0.194 0.340
13 0.720 0.413 0.646
14 0.604 0.240 0.342
15 0.097 0.566 0.843
16 0.571 0.497 0.877
17 0.130 0.939 0.122
18 0.604 0.993 0.155
19 0.502 0.189 0.562
20 0.550 0.690 0.354
21 0.450 0.650 0.570
22 0.001 0.694 0.568
23 0.813 0.465 0.434
24 0.260 0.422 0.431

Each line gives the elements on the shared sites in that order, the space group before relaxing if it isn't P1, the number of arrangements that symmetry makes the same as this one, the relaxed volume in Å³/atom, and the energy in meV per atom above the lowest state of Sn5PbCO4 that the search found. These are the 100 lowest of the 2137, in no order.

Pb Sn Sn Sn Sn Sn Pb Sn Sn Pb Sn Sn Sn Pb Sn Sn Sn Sn Sn Sn Sn Sn Sn Sn, ×1, 21.04, +2.2
Sn Sn Sn Sn Sn Sn Pb Sn Sn Pb Sn Pb Pb Sn Sn Sn Sn Sn Sn Sn Sn Sn Sn Sn, ×1, 21.07, +3.2
Sn Pb Sn Sn Sn Sn Pb Sn Sn Pb Sn Pb Sn Sn Sn Sn Sn Sn Sn Sn Sn Sn Sn Sn, ×1, 21.07, +3.4
Sn Sn Sn Sn Sn Sn Sn Sn Sn Pb Sn Pb Sn Pb Sn Sn Sn Sn Sn Sn Pb Sn Sn Sn, ×1, 20.96, +3.0
Sn Pb Sn Sn Sn Sn Sn Sn Sn Sn Sn Pb Pb Pb Sn Sn Sn Sn Sn Sn Sn Sn Sn Sn, ×1, 21.09, +3.1
Pb Pb Sn Sn Sn Sn Sn Sn Sn Pb Sn Sn Sn Sn Sn Sn Sn Sn Sn Sn Pb Sn Sn Sn, ×1, 21.03, +4.5
Pb Sn Sn Sn Sn Sn Sn Pb Sn Sn Sn Pb Sn Pb Sn Sn Sn Sn Sn Sn Sn Sn Sn Sn, ×1, 21.02, +3.5
Pb Sn Sn Sn Sn Sn Sn Sn Sn Sn Sn Pb Pb Pb Sn Sn Sn Sn Sn Sn Sn Sn Sn Sn, ×1, 21.02, +1.4
Pb Pb Sn Sn Sn Sn Sn Sn Sn Sn Sn Pb Sn Pb Sn Sn Sn Sn Sn Sn Sn Sn Sn Sn, ×1, 21.02, +1.4
Pb Sn Sn Sn Sn Sn Sn Sn Sn Sn Pb Pb Sn Pb Sn Sn Sn Sn Sn Sn Sn Sn Sn Sn, ×1, 21.01, +3.5
Sn Sn Sn Sn Sn Sn Pb Sn Sn Pb Sn Sn Pb Pb Sn Sn Sn Sn Sn Sn Sn Sn Sn Sn, ×1, 21.10, +3.4
Sn Pb Sn Sn Sn Sn Pb Sn Sn Pb Sn Sn Sn Pb Sn Sn Sn Sn Sn Sn Sn Sn Sn Sn, ×1, 21.08, +3.5
Sn Sn Sn Sn Sn Sn Sn Sn Pb Pb Sn Pb Sn Pb Sn Sn Sn Sn Sn Sn Sn Sn Sn Sn, ×1, 21.02, +4.3
Pb Sn Sn Sn Sn Sn Pb Sn Sn Pb Sn Pb Sn Sn Sn Sn Sn Sn Sn Sn Sn Sn Sn Sn, ×1, 21.00, +1.9
Pb Pb Sn Sn Sn Sn Pb Sn Sn Sn Sn Sn Sn Pb Sn Sn Sn Sn Sn Sn Sn Sn Sn Sn, ×1, 21.12, +3.5
Pb Sn Sn Sn Sn Sn Pb Sn Sn Sn Sn Sn Pb Pb Sn Sn Sn Sn Sn Sn Sn Sn Sn Sn, ×1, 21.13, +3.3
Pb Sn Sn Sn Sn Sn Sn Sn Pb Sn Sn Pb Sn Pb Sn Sn Sn Sn Sn Sn Sn Sn Sn Sn, ×1, 21.04, +4.1
Pb Sn Sn Sn Sn Sn Sn Sn Sn Pb Sn Sn Sn Pb Sn Sn Sn Sn Pb Sn Sn Sn Sn Sn, ×1, 21.02, +3.5
Sn Pb Sn Sn Sn Sn Sn Sn Sn Pb Sn Pb Sn Pb Sn Sn Sn Sn Sn Sn Sn Sn Sn Sn, ×1, 20.98, +1.5
Sn Sn Sn Sn Sn Sn Sn Sn Sn Pb Sn Pb Pb Pb Sn Sn Sn Sn Sn Sn Sn Sn Sn Sn, ×1, 21.01, +1.6
Sn Sn Sn Sn Sn Sn Sn Sn Sn Pb Pb Pb Sn Pb Sn Sn Sn Sn Sn Sn Sn Sn Sn Sn, ×1, 20.98, +4.3
Pb Pb Sn Sn Sn Sn Sn Sn Sn Pb Sn Sn Pb Sn Sn Sn Sn Sn Sn Sn Sn Sn Sn Sn, ×1, 21.10, +3.1
Pb Sn Sn Sn Sn Sn Sn Sn Sn Sn Sn Pb Sn Pb Sn Sn Sn Sn Sn Sn Pb Sn Sn Sn, ×1, 20.97, +2.6
Pb Sn Sn Sn Sn Sn Sn Sn Sn Pb Sn Pb Sn Pb Sn Sn Sn Sn Sn Sn Sn Sn Sn Sn, ×1, 20.94, 0.0
Sn Sn Sn Sn Sn Sn Sn Pb Sn Pb Sn Pb Sn Pb Sn Sn Sn Sn Sn Sn Sn Sn Sn Sn, ×1, 21.00, +3.2
Pb Sn Sn Sn Sn Sn Sn Sn Sn Pb Sn Pb Sn Sn Sn Sn Sn Sn Pb Sn Sn Sn Sn Sn, ×1, 21.01, +4.0
Pb Pb Sn Sn Sn Sn Pb Sn Sn Sn Sn Pb Sn Sn Sn Sn Sn Sn Sn Sn Sn Sn Sn Sn, ×1, 21.11, +3.4
Pb Sn Sn Sn Sn Sn Pb Sn Sn Sn Sn Pb Pb Sn Sn Sn Sn Sn Sn Sn Sn Sn Sn Sn, ×1, 21.09, +3.2
Pb Sn Sn Sn Sn Sn Sn Sn Sn Sn Sn Pb Sn Pb Sn Sn Sn Sn Pb Sn Sn Sn Sn Sn, ×1, 21.02, +3.7
Pb Sn Sn Sn Sn Sn Sn Sn Sn Pb Sn Pb Sn Sn Sn Sn Sn Sn Sn Sn Pb Sn Sn Sn, ×1, 20.94, +2.6
Pb Pb Sn Sn Sn Sn Sn Sn Sn Sn Sn Pb Pb Sn Sn Sn Sn Sn Sn Sn Sn Sn Sn Sn, ×1, 21.09, +2.9
Pb Sn Sn Sn Sn Sn Sn Sn Sn Pb Sn Sn Sn Pb Sn Sn Sn Sn Sn Sn Pb Sn Sn Sn, ×1, 20.96, +2.9
Pb Pb Sn Sn Sn Sn Sn Sn Sn Sn Sn Sn Pb Pb Sn Sn Sn Sn Sn Sn Sn Sn Sn Sn, ×1, 21.09, +3.0
Pb Pb Sn Sn Sn Sn Pb Sn Sn Pb Sn Sn Sn Sn Sn Sn Sn Sn Sn Sn Sn Sn Sn Sn, ×1, 21.12, +3.7
Pb Sn Sn Sn Sn Sn Pb Sn Sn Pb Sn Sn Pb Sn Sn Sn Sn Sn Sn Sn Sn Sn Sn Sn, ×1, 21.09, +3.6
Pb Sn Sn Sn Sn Sn Sn Sn Pb Pb Sn Pb Sn Sn Sn Sn Sn Sn Sn Sn Sn Sn Sn Sn, ×1, 21.01, +4.0
Sn Sn Sn Sn Sn Sn Pb Sn Sn Pb Sn Pb Sn Pb Sn Sn Sn Sn Sn Sn Sn Sn Sn Sn, ×1, 21.01, +1.9
Pb Sn Sn Sn Sn Sn Pb Sn Sn Sn Sn Pb Sn Pb Sn Sn Sn Sn Sn Sn Sn Sn Sn Sn, ×1, 21.04, +1.7
Pb Sn Sn Sn Sn Sn Sn Sn Sn Sn Sn Pb Pb Sn Sn Sn Sn Sn Sn Sn Pb Sn Sn Sn, ×1, 21.03, +4.3
Pb Pb Sn Sn Sn Sn Sn Sn Sn Sn Sn Pb Sn Sn Sn Sn Sn Sn Sn Sn Pb Sn Sn Sn, ×1, 21.04, +4.3
Pb Sn Sn Sn Sn Sn Sn Pb Sn Pb Sn Sn Sn Pb Sn Sn Sn Sn Sn Sn Sn Sn Sn Sn, ×1, 21.00, +3.5
Pb Sn Sn Sn Sn Sn Sn Sn Sn Pb Sn Pb Pb Sn Sn Sn Sn Sn Sn Sn Sn Sn Sn Sn, ×1, 21.00, +1.5
Pb Pb Sn Sn Sn Sn Sn Sn Sn Pb Sn Pb Sn Sn Sn Sn Sn Sn Sn Sn Sn Sn Sn Sn, ×1, 21.00, +1.4
Sn Pb Sn Sn Sn Sn Sn Sn Sn Pb Sn Sn Pb Pb Sn Sn Sn Sn Sn Sn Sn Sn Sn Sn, ×1, 21.08, +3.0
Pb Sn Sn Sn Sn Sn Sn Sn Sn Pb Pb Pb Sn Sn Sn Sn Sn Sn Sn Sn Sn Sn Sn Sn, ×1, 21.00, +3.7
Sn Pb Sn Sn Sn Sn Sn Sn Sn Pb Sn Pb Pb Sn Sn Sn Sn Sn Sn Sn Sn Sn Sn Sn, ×1, 21.07, +2.9
Pb Sn Sn Sn Sn Sn Sn Sn Sn Pb Pb Sn Sn Pb Sn Sn Sn Sn Sn Sn Sn Sn Sn Sn, ×1, 21.00, +3.8
Pb Sn Sn Sn Sn Sn Sn Sn Sn Sn Sn Sn Pb Pb Sn Sn Sn Sn Sn Sn Pb Sn Sn Sn, ×1, 21.06, +4.5
Pb Pb Sn Sn Sn Sn Sn Sn Sn Sn Sn Sn Sn Pb Sn Sn Sn Sn Sn Sn Pb Sn Sn Sn, ×1, 21.04, +4.5
Pb Sn Sn Sn Sn Sn Sn Sn Sn Pb Sn Sn Pb Pb Sn Sn Sn Sn Sn Sn Sn Sn Sn Sn, ×1, 21.03, +1.7
Pb Sn Sn Sn Sn Sn Sn Pb Sn Pb Sn Pb Sn Sn Sn Sn Sn Sn Sn Sn Sn Sn Sn Sn, ×1, 21.01, +3.5
Pb Pb Sn Sn Sn Sn Sn Sn Sn Pb Sn Sn Sn Pb Sn Sn Sn Sn Sn Sn Sn Sn Sn Sn, ×1, 21.01, +1.7
Sn Sn Sn Sn Sn Sn Sn Sn Sn Pb Sn Pb Sn Pb Sn Sn Sn Sn Pb Sn Sn Sn Sn Sn, ×1, 20.98, +3.7
Sn Sn Sn Sn Sn Sn Pb Sn Sn Sn Sn Pb Pb Pb Sn Sn Sn Sn Sn Sn Sn Sn Sn Sn, ×1, 21.11, +3.2
Sn Pb Sn Sn Sn Sn Pb Sn Sn Sn Sn Pb Sn Pb Sn Sn Sn Sn Sn Sn Sn Sn Sn Sn, ×1, 21.11, +3.6
Pb Sn Sn Sn Sn Sn Pb Sn Sn Sn Sn Sn Sn Pb Sn Sn Sn Sn Sn Pb Sn Sn Sn Sn, ×1, 21.12, +3.8
Pb Sn Sn Sn Sn Sn Sn Sn Sn Pb Sn Pb Sn Sn Sn Sn Sn Sn Sn Sn Sn Sn Sn Pb, ×1, 20.96, +3.5
Pb Pb Sn Sn Sn Sn Sn Sn Sn Pb Sn Sn Sn Sn Sn Sn Sn Sn Sn Pb Sn Sn Sn Sn, ×1, 21.10, +3.3
Pb Sn Sn Sn Sn Sn Sn Sn Sn Pb Sn Sn Pb Sn Sn Sn Sn Sn Sn Pb Sn Sn Sn Sn, ×1, 21.11, +3.5
Pb Sn Sn Sn Sn Sn Sn Sn Sn Sn Sn Pb Sn Pb Sn Sn Sn Sn Sn Sn Sn Pb Sn Sn, ×1, 20.98, +3.0
Sn Sn Sn Sn Sn Sn Sn Sn Sn Pb Sn Pb Sn Pb Sn Sn Sn Sn Sn Pb Sn Sn Sn Sn, ×1, 21.00, +1.9
Sn Pb Sn Sn Sn Sn Sn Sn Sn Sn Sn Pb Sn Pb Sn Sn Sn Sn Sn Sn Sn Pb Sn Sn, ×1, 21.06, +4.4
Pb Sn Sn Sn Sn Sn Sn Sn Sn Sn Sn Pb Sn Pb Sn Sn Sn Sn Sn Sn Sn Sn Pb Sn, ×1, 21.02, +3.3
Pb Sn Sn Sn Sn Sn Pb Sn Sn Sn Sn Pb Sn Sn Sn Sn Sn Sn Sn Pb Sn Sn Sn Sn, ×1, 21.10, +3.7
Pb Sn Sn Sn Sn Sn Sn Sn Sn Pb Sn Sn Sn Pb Sn Sn Sn Sn Sn Sn Sn Sn Sn Pb, ×1, 21.00, +3.8
Sn Pb Sn Sn Sn Sn Sn Sn Sn Pb Sn Pb Sn Sn Sn Sn Sn Sn Sn Sn Sn Sn Sn Pb, ×1, 21.02, +4.4
Sn Sn Sn Sn Sn Sn Pb Sn Sn Pb Sn Pb Sn Sn Sn Sn Sn Sn Sn Pb Sn Sn Sn Sn, ×1, 21.07, +3.7
Pb Sn Sn Sn Sn Sn Sn Sn Sn Pb Sn Sn Sn Sn Sn Sn Sn Sn Sn Pb Pb Sn Sn Sn, ×1, 21.04, +4.3
Sn Sn Sn Sn Sn Sn Sn Sn Sn Pb Sn Pb Sn Pb Sn Sn Sn Sn Sn Sn Sn Sn Pb Sn, ×1, 21.01, +3.9
Sn Sn Sn Sn Sn Sn Sn Sn Sn Sn Sn Pb Pb Pb Sn Sn Sn Sn Sn Pb Sn Sn Sn Sn, ×1, 21.13, +3.5
Sn Pb Sn Sn Sn Sn Sn Sn Sn Sn Sn Pb Sn Pb Sn Sn Sn Sn Sn Pb Sn Sn Sn Sn, ×1, 21.07, +3.3
Sn Sn Sn Sn Sn Sn Sn Sn Sn Pb Sn Pb Sn Pb Sn Sn Sn Sn Sn Sn Sn Pb Sn Sn, ×1, 20.96, +3.4
Pb Sn Sn Sn Sn Sn Sn Sn Sn Sn Sn Pb Sn Pb Sn Sn Sn Sn Sn Pb Sn Sn Sn Sn, ×1, 21.03, +1.8
Sn Sn Sn Sn Sn Sn Pb Sn Sn Pb Sn Sn Sn Pb Sn Sn Sn Sn Sn Pb Sn Sn Sn Sn, ×1, 21.09, +3.8
Sn Sn Sn Sn Sn Sn Sn Sn Sn Pb Sn Pb Sn Pb Sn Sn Sn Sn Sn Sn Sn Sn Sn Pb, ×1, 20.96, +3.8
Sn Sn Sn Sn Sn Sn Sn Sn Sn Pb Sn Sn Pb Pb Sn Sn Sn Sn Sn Pb Sn Sn Sn Sn, ×1, 21.09, +3.4
Sn Pb Sn Sn Sn Sn Sn Sn Sn Pb Sn Sn Sn Pb Sn Sn Sn Sn Sn Pb Sn Sn Sn Sn, ×1, 21.07, +3.1
Pb Sn Sn Sn Sn Sn Sn Sn Sn Sn Sn Sn Pb Pb Sn Sn Sn Sn Sn Sn Sn Pb Sn Sn, ×1, 21.06, +4.5
Pb Pb Sn Sn Sn Sn Sn Sn Sn Sn Sn Sn Sn Pb Sn Sn Sn Sn Sn Sn Sn Pb Sn Sn, ×1, 21.05, +4.2
Pb Sn Sn Sn Sn Sn Sn Sn Sn Sn Sn Pb Sn Sn Sn Sn Sn Sn Sn Pb Pb Sn Sn Sn, ×1, 21.03, +4.1
Pb Sn Sn Sn Sn Sn Sn Sn Sn Pb Sn Pb Sn Sn Sn Sn Sn Sn Sn Pb Sn Sn Sn Sn, ×1, 21.03, +1.9
Pb Pb Sn Sn Sn Sn Sn Sn Sn Sn Sn Pb Sn Sn Sn Sn Sn Sn Sn Sn Sn Pb Sn Sn, ×1, 21.03, +4.2
Pb Sn Sn Sn Sn Sn Sn Sn Sn Sn Sn Sn Sn Pb Sn Sn Sn Sn Sn Pb Pb Sn Sn Sn, ×1, 21.05, +4.3
Pb Sn Sn Sn Sn Sn Sn Sn Sn Pb Sn Sn Sn Pb Sn Sn Sn Sn Sn Pb Sn Sn Sn Sn, ×1, 21.03, +2.1
Sn Sn Sn Sn Sn Sn Sn Sn Sn Pb Sn Pb Pb Sn Sn Sn Sn Sn Sn Pb Sn Sn Sn Sn, ×1, 21.07, +3.3
Sn Pb Sn Sn Sn Sn Sn Sn Sn Pb Sn Pb Sn Sn Sn Sn Sn Sn Sn Pb Sn Sn Sn Sn, ×1, 21.05, +3.1
Sn Sn Sn Sn Sn Sn Pb Sn Sn Sn Sn Pb Sn Pb Sn Sn Sn Sn Sn Pb Sn Sn Sn Sn, ×1, 21.12, +3.8
Sn Pb Sn Sn Sn Sn Sn Sn Sn Pb Sn Pb Sn Sn Sn Sn Sn Sn Sn Sn Sn Pb Sn Sn, ×1, 21.03, +4.5
Pb Sn Sn Sn Sn Sn Sn Sn Sn Pb Sn Pb Sn Sn Sn Sn Sn Sn Sn Sn Sn Sn Pb Sn, ×1, 21.01, +3.7
Pb Pb Sn Sn Sn Sn Sn Sn Sn Sn Sn Pb Sn Sn Sn Sn Sn Sn Sn Pb Sn Sn Sn Sn, ×1, 21.09, +3.2
Pb Sn Sn Sn Sn Sn Sn Sn Sn Sn Sn Pb Pb Sn Sn Sn Sn Sn Sn Pb Sn Sn Sn Sn, ×1, 21.11, +3.3
Pb Sn Sn Sn Sn Sn Sn Sn Sn Pb Sn Sn Sn Pb Sn Sn Sn Sn Sn Sn Sn Pb Sn Sn, ×1, 20.97, +3.6
Pb Pb Sn Sn Sn Sn Sn Sn Sn Sn Sn Sn Sn Pb Sn Sn Sn Sn Sn Pb Sn Sn Sn Sn, ×1, 21.09, +3.2
Pb Sn Sn Sn Sn Sn Sn Sn Sn Sn Sn Sn Pb Pb Sn Sn Sn Sn Sn Pb Sn Sn Sn Sn, ×1, 21.13, +3.4
Pb Sn Sn Sn Sn Sn Sn Sn Sn Pb Sn Pb Sn Sn Sn Sn Sn Sn Sn Sn Sn Pb Sn Sn, ×1, 20.96, +3.5
Sn Pb Sn Sn Sn Sn Sn Sn Sn Pb Sn Sn Sn Pb Sn Sn Sn Sn Sn Sn Sn Pb Sn Sn, ×1, 21.03, +4.5
Sn Sn Sn Sn Sn Sn Sn Sn Sn Pb Sn Pb Sn Sn Sn Sn Sn Sn Sn Pb Pb Sn Sn Sn, ×1, 21.03, +4.4
Pb Sn Sn Sn Sn Sn Sn Sn Sn Pb Sn Sn Sn Pb Sn Sn Sn Sn Sn Sn Sn Sn Pb Sn, ×1, 21.04, +4.0
Pb Sn Sn Sn Sn Sn Pb Sn Sn Pb Sn Sn Sn Sn Sn Sn Sn Sn Sn Pb Sn Sn Sn Sn, ×1, 21.09, +4.0
Pb Sn Sn Sn Sn Sn Sn Sn Sn Sn Sn Pb Sn Pb Sn Sn Sn Sn Sn Sn Sn Sn Sn Pb, ×1, 20.99, +3.7

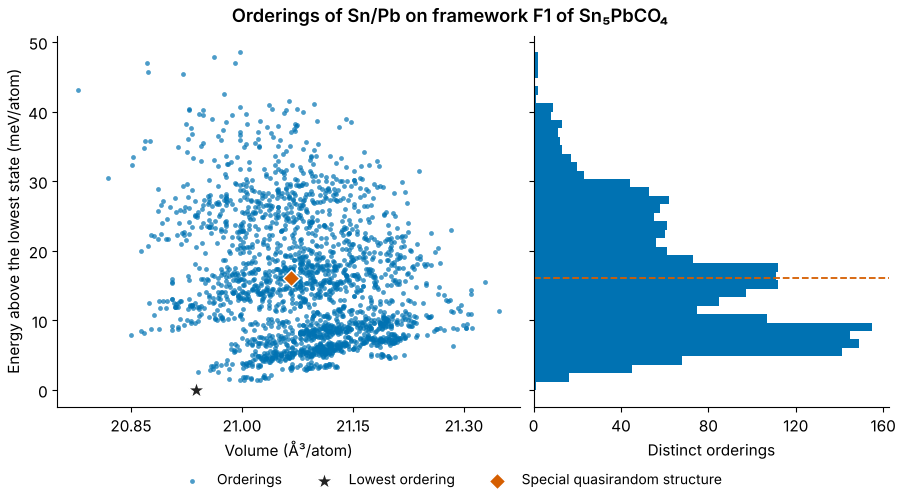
A sample of 2,137 orderings of Sn/Pb in the 44-atom cell of framework F1, weighted towards low energies, lies from 0.0 to +48.5 meV/atom once relaxed. The special quasirandom structure lies at +16.1.
